# Band edges against the vacuum: Zn5SbSe4SCl3, polymorph F3

The nominal charges in Zn5SbSe4SCl3 are Zn +2, Sb +3, Se -2, S -2 and Cl -1.

## Set-up

The slabs are cut from F3-1, the ordering of polymorph F3 that stands for the most weight at 300 K, 54%. The slabs are those of the surface energies, with the same indices.

A crystal's levels have no zero of their own, so a slab ties them to the vacuum. A thin slab's own levels are moved by its faces and by confinement, so the crystal's edges are carried into it instead, by the potential at the cores of the atoms in its middle. The ionisation energy runs from the valence top to the vacuum, and the electron affinity from the conduction bottom. Both depend on the face, through its dipole.

## The crystal

In r²SCAN+rVV10 on a 6×4×2 mesh, VASP printed the potential at each atom's core, and the levels at the k-points of the two edges:

```
 average (electrostatic) potential at core
       1-142.0859       2-151.3935       3-151.2338       4-151.3289       5 -71.4328
       6 -71.0502       7 -70.9031       8 -71.3368       9 -71.2879      10 -59.2539
      11 -59.4016      12 -59.7263      13 -59.9552      14 -90.1843

 k-point    15 :       0.0000    0.0000    0.5000
  band No.  band energies     occupation 
     61       1.9380      2.00000
     62       2.0014      2.00000
     63       2.1746      2.00000
     64       4.0873      0.00000
     65       4.8672      0.00000
     66       5.3577      0.00000
```

The highest filled level is 2.175 eV and the lowest empty one 4.087, on the crystal's own zero. The band structure of this state, which has more k-points and is given with its DFT results, found its top 0.000 eV above the mesh's, so at 2.175 eV, and a gap of 1.913.

## The (001) face

The slab has 28 atoms in 2 repeats of the crystal, and as cut is 25.0 Å thick. No thicker one was run in DFT.

This is VASP's electrostatic energy of an electron, averaged over planes, on the slab's own zero. Each pair is a height above the slab's middle in Å and the energy in eV.

```
−19.12 6.409; −18.62 6.409; −18.12 6.409; −17.62 6.409; −17.12 6.409; −16.62 6.408; −16.12 6.408; −15.62 6.407; −15.12 6.405; −14.62 6.391; −14.12 6.316; −13.62 5.886; −13.12 3.531; −12.62 −2.457; −12.12 −2.722; −11.62 −6.639; −11.12 −2.691; −10.62 2.735; −10.12 1.322; −9.62 −6.073; −9.12 −7.741; −8.62 −6.404; −8.12 −4.982; −7.62 −0.386; −7.12 3.208; −6.62 −0.616; −6.12 −6.326; −5.62 −1.763; −5.12 −0.716; −4.62 −0.542; −4.12 0.291; −3.62 −0.417; −3.12 −4.868; −2.62 −6.624; −2.12 −6.740; −1.62 −7.376; −1.12 −4.801; −0.62 1.729; −0.12 4.879; 0.38 4.824; 0.88 0.913; 1.38 −4.000; 1.88 −5.599; 2.38 −6.808; 2.88 0.062; 3.38 2.270; 3.88 −2.069; 4.38 −8.692; 4.88 −7.583; 5.38 −6.605; 5.88 −4.212; 6.38 1.629; 6.88 2.063; 7.38 −4.895; 7.88 −5.893; 8.38 −1.416; 8.88 −1.228; 9.38 −1.019; 9.88 0.441; 10.38 −2.889; 10.88 −7.105; 11.38 −6.980; 11.88 −8.068; 12.38 −7.077; 12.88 −2.842; 13.38 3.321; 13.88 4.877; 14.38 5.229; 14.88 5.306; 15.38 5.322; 15.88 5.326; 16.38 5.327; 16.88 5.328; 17.38 5.328; 17.88 5.328; 18.38 5.328; 18.88 5.328
```

The vacuum level, read 1.5 Å from the cell's edge, is 6.409 eV below the slab and 5.328 above it. It changes by 0.000 eV over the next 0.7 Å inward.

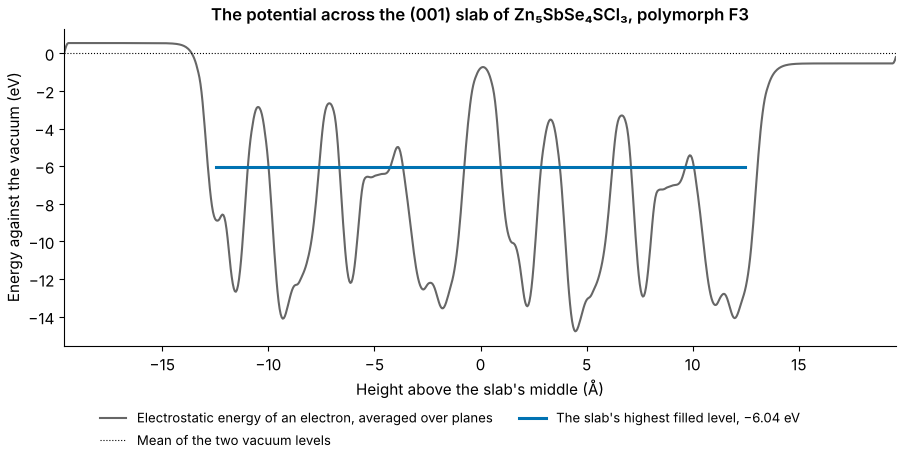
The potential across the (001) slab in r²SCAN+rVV10, with the slab's own highest filled level. The step at the cell's edge is the dipole correction.

VASP printed the potential at each atom's core, and the levels at the k-points of the slab's highest filled one and its lowest empty one:

```
 average (electrostatic) potential at core
       1-144.1918       2-144.8245       3-153.3035       4-153.3270       5-153.4213
       6-153.9702       7-153.9788       8-154.0672       9 -73.4344      10 -73.3823
      11 -73.4744      12 -73.2700      13 -73.2188      14 -74.0674      15 -74.0361
      16 -74.1160      17 -73.9042      18 -73.8117      19 -61.8520      20 -61.5175
      21 -62.2784      22 -61.7277      23 -62.5169      24 -62.1433      25 -62.8617
      26 -62.3118      27 -92.5161      28 -93.1423

 k-point     1 :       0.0000    0.0000    0.0000
  band No.  band energies     occupation 
    124      -0.4011      2.00000
    125      -0.2801      2.00000
    126      -0.1693      2.00000
    127       1.2007      0.00000
    128       1.8093      0.00000
    129       2.0766      0.00000
```

The potential at each atom's core, in eV, is compared with that at the same site of the crystal. The atoms marked as inner give the shift between the two zeros, and the others show how far the face's influence reaches.

| Atom | Height (Å) | In the slab | In the crystal | Shift | Inner |
| --- | --- | --- | --- | --- | --- |
| Cl 3 | −12.55 | −153.304 | −151.393 | −1.910 |  |
| Cl 4 | −11.53 | −153.327 | −151.329 | −1.998 |  |
| Zn 9 | −11.50 | −73.434 | −71.433 | −2.002 |  |
| S 1 | −9.38 | −144.192 | −142.086 | −2.106 |  |
| Zn 10 | −9.38 | −73.382 | −71.288 | −2.094 |  |
| Zn 11 | −8.35 | −73.474 | −71.337 | −2.138 |  |
| Se 19 | −8.22 | −61.852 | −59.726 | −2.126 |  |
| Cl 5 | −6.18 | −153.421 | −151.234 | −2.188 | yes |
| Zn 12 | −5.92 | −73.270 | −71.050 | −2.220 | yes |
| Se 20 | −4.69 | −61.517 | −59.254 | −2.264 | yes |
| Sb 27 | −2.99 | −92.516 | −90.184 | −2.332 | yes |
| Zn 13 | −2.40 | −73.219 | −70.903 | −2.316 | yes |
| Se 21 | −1.58 | −62.278 | −59.955 | −2.323 | yes |
| Se 22 | −1.29 | −61.728 | −59.402 | −2.326 | yes |
| Cl 6 | 1.29 | −153.970 | −151.393 | −2.577 | yes |
| Cl 7 | 2.22 | −153.979 | −151.329 | −2.650 | yes |
| Zn 14 | 2.31 | −74.067 | −71.433 | −2.635 | yes |
| Zn 15 | 4.38 | −74.036 | −71.288 | −2.748 | yes |
| S 2 | 4.41 | −144.825 | −142.086 | −2.739 | yes |
| Zn 16 | 5.44 | −74.116 | −71.337 | −2.779 | yes |
| Se 23 | 5.55 | −62.517 | −59.726 | −2.791 | yes |
| Cl 8 | 7.61 | −154.067 | −151.234 | −2.833 |  |
| Zn 17 | 7.84 | −73.904 | −71.050 | −2.854 |  |
| Se 24 | 9.08 | −62.143 | −59.254 | −2.889 |  |
| Sb 28 | 10.81 | −93.142 | −90.184 | −2.958 |  |
| Zn 18 | 11.33 | −73.812 | −70.903 | −2.909 |  |
| Se 25 | 12.22 | −62.862 | −59.955 | −2.907 |  |
| Se 26 | 12.46 | −62.312 | −59.402 | −2.910 |  |

The 14 inner atoms' mean shift is −2.492 eV, with a scatter of 0.042 about a slope that, if it went on, would drop 0.67 eV from the middle to a side.

No band edges are taken from this face, since its two sides differ, and its middle holds a field of about 0.05 V/Å, in a slab 25 Å thick. Its own highest filled level lies 6.58 and 5.50 eV under the vacuum below and above.

## The (101) face

The slab has 42 atoms in 3 repeats of the crystal, and as cut is 16.8 Å thick. No thicker one was run in DFT.

This is VASP's electrostatic energy of an electron, averaged over planes, on the slab's own zero. Each pair is a height above the slab's middle in Å and the energy in eV.

```
−15.02 5.408; −14.52 5.408; −14.02 5.408; −13.52 5.408; −13.02 5.408; −12.52 5.408; −12.02 5.407; −11.52 5.403; −11.02 5.388; −10.52 5.324; −10.02 5.056; −9.52 3.880; −9.02 1.771; −8.52 0.114; −8.02 −0.177; −7.52 −1.479; −7.02 −2.093; −6.52 −4.677; −6.02 −3.893; −5.52 −2.900; −5.02 −3.385; −4.52 −2.737; −4.02 1.580; −3.52 0.237; −3.02 −3.713; −2.52 −6.091; −2.02 −5.483; −1.52 −4.049; −1.02 −5.172; −0.52 −3.289; −0.02 −2.825; 0.48 −5.772; 0.98 −4.367; 1.48 0.569; 1.98 −0.007; 2.48 −4.254; 2.98 −7.791; 3.48 −7.490; 3.98 −5.175; 4.48 −5.566; 4.98 −4.297; 5.48 −3.497; 5.98 −6.358; 6.48 −6.968; 6.98 −0.667; 7.48 0.292; 7.98 −0.433; 8.48 0.535; 8.98 2.101; 9.48 3.098; 9.98 3.308; 10.48 3.352; 10.98 3.360; 11.48 3.361; 11.98 3.361; 12.48 3.360; 12.98 3.360; 13.48 3.360; 13.98 3.359; 14.48 3.359; 14.98 3.359
```

The vacuum level, read 1.5 Å from the cell's edge, is 5.408 eV below the slab and 3.359 above it. It changes by 0.001 eV over the next 0.7 Å inward.

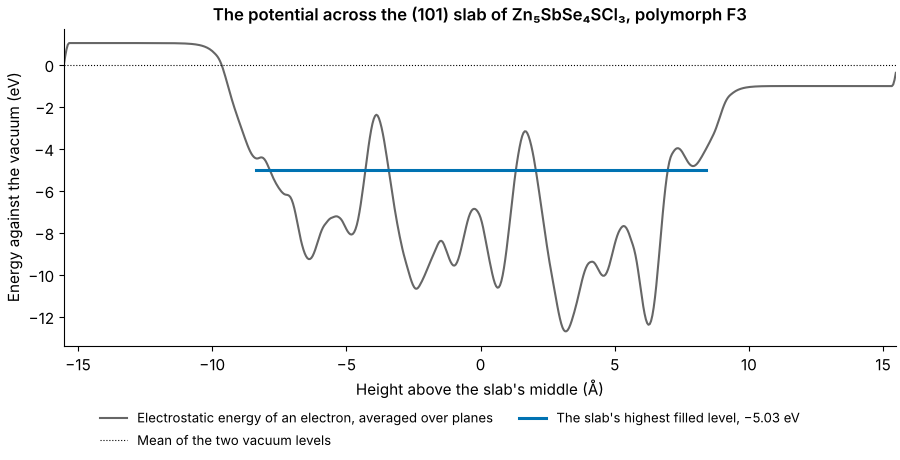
The potential across the (101) slab in r²SCAN+rVV10, with the slab's own highest filled level. The step at the cell's edge is the dipole correction.

VASP printed the potential at each atom's core, and the levels at the k-points of the slab's highest filled one and its lowest empty one:

```
 average (electrostatic) potential at core
       1-143.7701       2-145.4021       3-146.3799       4-153.5871       5-154.2516
       6-153.8374       7-154.7062       8-154.9530       9-155.1613      10-155.8285
      11-155.4850      12-155.8803      13 -74.3380      14 -73.5824      15 -73.6301
      16 -73.9254      17 -74.1210      18 -74.4198      19 -74.8656      20 -74.9419
      21 -74.8050      22 -75.3516      23 -75.4371      24 -75.8690      25 -75.5569
      26 -76.0231      27 -75.6961      28 -62.2497      29 -62.3810      30 -62.2346
      31 -62.5032      32 -63.2878      33 -62.7677      34 -63.1304      35 -63.7629
      36 -64.6205      37 -63.9027      38 -64.4362      39 -63.6625      40 -92.7648
      41 -93.6607      42 -95.0029

 k-point     1 :       0.0000    0.0000    0.0000
  band No.  band energies     occupation 
    187      -1.2235      2.00000
    188      -1.1039      2.00000
    189      -0.6488      1.99538
    190      -0.5286      0.00462
    191       0.2489      0.00000
    192       0.5691      0.00000
```

The potential at each atom's core, in eV, is compared with that at the same site of the crystal. The atoms marked as inner give the shift between the two zeros, and the others show how far the face's influence reaches.

| Atom | Height (Å) | In the slab | In the crystal | Shift | Inner |
| --- | --- | --- | --- | --- | --- |
| Se 28 | −8.83 | −62.250 | −59.955 | −2.294 |  |
| Sb 40 | −8.24 | −92.765 | −90.184 | −2.581 |  |
| Cl 4 | −7.54 | −153.587 | −151.393 | −2.194 |  |
| Se 29 | −6.83 | −62.381 | −59.254 | −3.127 |  |
| Zn 14 | −6.56 | −73.582 | −71.433 | −2.150 |  |
| S 1 | −6.51 | −143.770 | −142.086 | −1.684 |  |
| Zn 13 | −6.13 | −74.338 | −71.050 | −3.288 |  |
| Se 30 | −5.66 | −62.235 | −59.402 | −2.833 |  |
| Zn 15 | −5.42 | −73.630 | −71.337 | −2.293 |  |
| Zn 16 | −5.25 | −73.925 | −70.903 | −3.022 |  |
| Cl 5 | −4.72 | −154.252 | −151.234 | −3.018 |  |
| Cl 6 | −4.50 | −153.837 | −151.329 | −2.508 |  |
| Se 31 | −3.05 | −62.503 | −59.726 | −2.777 |  |
| Zn 17 | −2.91 | −74.121 | −71.288 | −2.833 | yes |
| Se 32 | −2.74 | −63.288 | −59.955 | −3.333 | yes |
| Sb 41 | −2.38 | −93.661 | −90.184 | −3.476 | yes |
| Cl 7 | −2.10 | −154.706 | −151.393 | −3.313 | yes |
| Se 33 | −1.32 | −62.768 | −59.254 | −3.514 | yes |
| Zn 18 | −1.30 | −74.420 | −71.050 | −3.370 | yes |
| Zn 19 | −0.97 | −74.866 | −71.433 | −3.433 | yes |
| S 2 | −0.83 | −145.402 | −142.086 | −3.316 | yes |
| Se 34 | 0.12 | −63.130 | −59.402 | −3.729 | yes |
| Zn 20 | 0.33 | −74.942 | −71.337 | −3.605 | yes |
| Zn 21 | 0.50 | −74.805 | −70.903 | −3.902 | yes |
| Cl 8 | 0.64 | −154.953 | −151.234 | −3.719 | yes |
| Cl 9 | 1.00 | −155.161 | −151.329 | −3.832 | yes |
| Se 35 | 2.53 | −63.763 | −59.726 | −4.037 | yes |
| Zn 22 | 2.74 | −75.352 | −71.288 | −4.064 | yes |
| Se 36 | 2.91 | −64.621 | −59.955 | −4.665 | yes |
| Sb 42 | 3.23 | −95.003 | −90.184 | −4.819 |  |
| Cl 10 | 3.35 | −155.828 | −151.393 | −4.435 |  |
| Se 37 | 4.15 | −63.903 | −59.254 | −4.649 |  |
| Zn 23 | 4.36 | −75.437 | −71.050 | −4.387 |  |
| Zn 24 | 4.44 | −75.869 | −71.433 | −4.436 |  |
| S 3 | 4.86 | −146.380 | −142.086 | −4.294 |  |
| Zn 26 | 5.79 | −76.023 | −70.903 | −5.120 |  |
| Se 38 | 5.90 | −64.436 | −59.402 | −5.035 |  |
| Zn 25 | 6.07 | −75.557 | −71.337 | −4.220 |  |
| Cl 11 | 6.38 | −155.485 | −151.234 | −4.251 |  |
| Cl 12 | 6.41 | −155.880 | −151.329 | −4.551 |  |
| Zn 27 | 7.64 | −75.696 | −71.288 | −4.408 |  |
| Se 39 | 8.28 | −63.663 | −59.726 | −3.936 |  |

The 16 inner atoms' mean shift is −3.634 eV, with a scatter of 0.177 about a slope that, if it went on, would drop 1.66 eV from the middle to a side.

No band edges are taken from this face, since its two sides differ, and its middle holds a field of about 0.2 V/Å, in a slab 17 Å thick. Its own highest filled level lies 6.06 and 4.01 eV under the vacuum below and above.

## The (011) face

The slab has 56 atoms in 4 repeats of the crystal, and as cut is 14.7 Å thick. No thicker one was run in DFT.

This is VASP's electrostatic energy of an electron, averaged over planes, on the slab's own zero. Each pair is a height above the slab's middle in Å and the energy in eV.

```
−13.98 3.435; −13.48 3.435; −12.98 3.435; −12.48 3.435; −11.98 3.435; −11.48 3.435; −10.98 3.435; −10.48 3.435; −9.98 3.433; −9.48 3.424; −8.98 3.375; −8.48 3.127; −7.98 1.890; −7.48 −1.680; −6.98 −4.771; −6.48 −4.560; −5.98 −2.931; −5.48 −3.011; −4.98 −3.569; −4.48 −5.306; −3.98 −5.470; −3.48 −5.167; −2.98 −5.087; −2.48 −2.734; −1.98 −2.184; −1.48 −2.389; −0.98 −3.495; −0.48 −5.275; 0.02 −5.839; 0.52 −5.715; 1.02 −3.418; 1.52 −1.815; 2.02 −1.386; 2.52 −2.557; 3.02 −3.552; 3.52 −5.371; 4.02 −4.777; 4.52 −4.380; 5.02 −2.626; 5.52 −2.470; 6.02 −1.713; 6.52 −2.236; 7.02 −1.352; 7.52 0.667; 8.02 3.703; 8.52 4.491; 9.02 4.648; 9.52 4.678; 10.02 4.685; 10.52 4.686; 11.02 4.687; 11.52 4.687; 12.02 4.688; 12.52 4.688; 13.02 4.688; 13.52 4.688; 14.02 4.688
```

The vacuum level, read 1.5 Å from the cell's edge, is 3.435 eV below the slab and 4.688 above it. It changes by 0.000 eV over the next 0.7 Å inward.

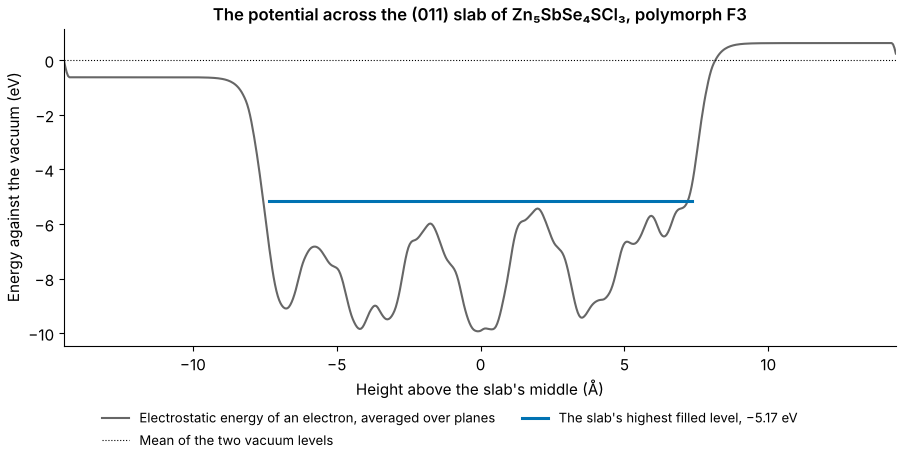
The potential across the (011) slab in r²SCAN+rVV10, with the slab's own highest filled level. The step at the cell's edge is the dipole correction.

VASP printed the potential at each atom's core, and the levels at the k-points of the slab's highest filled one and its lowest empty one:

```
 average (electrostatic) potential at core
       1-146.3713       2-146.4147       3-145.8954       4-145.5817       5-156.4435
       6-156.1211       7-155.5244       8-155.7279       9-155.5906      10-155.1169
      11-155.1157      12-154.6798      13-154.7778      14-154.5310      15-153.0893
      16-155.2105      17 -76.3776      18 -76.2447      19 -74.8176      20 -75.7389
      21 -75.3523      22 -75.8067      23 -75.6309      24 -74.7884      25 -75.3630
      26 -74.9191      27 -75.1839      28 -75.1190      29 -74.3615      30 -74.9478
      31 -74.6467      32 -74.2733      33 -74.7278      34 -74.4207      35 -75.1678
      36 -74.9922      37 -62.9039      38 -63.5098      39 -63.8340      40 -64.2777
      41 -63.3875      42 -63.2950      43 -63.7965      44 -63.8241      45 -63.0345
      46 -62.7868      47 -63.2236      48 -63.3067      49 -62.7640      50 -62.9047
      51 -62.2663      52 -63.0820      53 -94.1897      54 -94.0706      55 -93.7084
      56 -93.1576

 k-point     4 :       0.3333    0.5000    0.0000
  band No.  band energies     occupation 
    250      -1.8509      2.00000
    251      -1.5546      2.00000
    252      -1.1111      2.00000
    253       0.3174      0.00000
    254       0.7650      0.00000
    255       1.0329      0.00000

 k-point     3 :       0.0000    0.5000    0.0000
  band No.  band energies     occupation 
    250      -1.7342      2.00000
    251      -1.4589      2.00000
    252      -1.1231      2.00000
    253       0.2643      0.00000
    254       0.6356      0.00000
    255       0.8654      0.00000
```

The potential at each atom's core, in eV, is compared with that at the same site of the crystal. The atoms marked as inner give the shift between the two zeros, and the others show how far the face's influence reaches.

| Atom | Height (Å) | In the slab | In the crystal | Shift | Inner |
| --- | --- | --- | --- | --- | --- |
| Cl 5 | −7.45 | −156.444 | −151.329 | −5.115 |  |
| S 1 | −6.84 | −146.371 | −142.086 | −4.285 |  |
| Se 37 | −6.83 | −62.904 | −59.402 | −3.502 |  |
| Sb 53 | −6.79 | −94.190 | −90.184 | −4.005 |  |
| Zn 17 | −6.65 | −76.378 | −71.433 | −4.945 |  |
| Zn 18 | −6.32 | −76.245 | −71.288 | −4.957 |  |
| Se 38 | −5.75 | −63.510 | −59.254 | −4.256 |  |
| Cl 6 | −5.62 | −156.121 | −151.393 | −4.728 |  |
| Zn 19 | −4.89 | −74.818 | −70.903 | −3.915 |  |
| Se 39 | −4.75 | −63.834 | −59.955 | −3.879 |  |
| Zn 20 | −4.65 | −75.739 | −71.337 | −4.402 |  |
| Se 40 | −4.57 | −64.278 | −59.726 | −4.551 |  |
| Cl 7 | −4.26 | −155.524 | −151.234 | −4.291 |  |
| Zn 21 | −3.98 | −75.352 | −71.050 | −4.302 |  |
| Cl 8 | −3.72 | −155.728 | −151.329 | −4.399 |  |
| Zn 22 | −3.45 | −75.807 | −71.433 | −4.374 |  |
| Sb 54 | −3.05 | −94.071 | −90.184 | −3.886 |  |
| S 2 | −3.02 | −146.415 | −142.086 | −4.329 |  |
| Zn 23 | −2.96 | −75.631 | −71.288 | −4.343 |  |
| Se 41 | −2.67 | −63.388 | −59.402 | −3.986 | yes |
| Cl 9 | −1.96 | −155.591 | −151.393 | −4.197 | yes |
| Se 42 | −1.71 | −63.295 | −59.254 | −4.041 | yes |
| Zn 24 | −1.09 | −74.788 | −70.903 | −3.885 | yes |
| Se 43 | −0.87 | −63.797 | −59.955 | −3.841 | yes |
| Zn 25 | −0.83 | −75.363 | −71.337 | −4.026 | yes |
| Se 44 | −0.80 | −63.824 | −59.726 | −4.098 | yes |
| Cl 10 | −0.25 | −155.117 | −151.234 | −3.883 | yes |
| Zn 26 | −0.17 | −74.919 | −71.050 | −3.869 | yes |
| Cl 11 | 0.17 | −155.116 | −151.329 | −3.787 | yes |
| Zn 27 | 0.19 | −75.184 | −71.433 | −3.751 | yes |
| Sb 55 | 0.63 | −93.708 | −90.184 | −3.524 | yes |
| Zn 28 | 0.76 | −75.119 | −71.288 | −3.831 | yes |
| S 3 | 0.77 | −145.895 | −142.086 | −3.809 | yes |
| Se 45 | 1.09 | −63.035 | −59.402 | −3.633 | yes |
| Cl 12 | 1.80 | −154.680 | −151.393 | −3.286 | yes |
| Se 46 | 2.04 | −62.787 | −59.254 | −3.533 | yes |
| Zn 29 | 2.66 | −74.362 | −70.903 | −3.458 | yes |
| Se 47 | 2.85 | −63.224 | −59.955 | −3.268 |  |
| Zn 30 | 2.90 | −74.948 | −71.337 | −3.611 |  |
| Se 48 | 2.97 | −63.307 | −59.726 | −3.580 |  |
| Cl 13 | 3.52 | −154.778 | −151.234 | −3.544 |  |
| Zn 31 | 3.61 | −74.647 | −71.050 | −3.596 |  |
| Cl 14 | 3.78 | −154.531 | −151.329 | −3.202 |  |
| Zn 32 | 4.00 | −74.273 | −71.433 | −2.841 |  |
| S 4 | 4.46 | −145.582 | −142.086 | −3.496 |  |
| Sb 56 | 4.54 | −93.158 | −90.184 | −2.973 |  |
| Zn 33 | 4.59 | −74.728 | −71.288 | −3.440 |  |
| Se 49 | 4.90 | −62.764 | −59.402 | −3.362 |  |
| Cl 15 | 5.43 | −153.089 | −151.393 | −1.696 |  |
| Se 50 | 5.88 | −62.905 | −59.254 | −3.651 |  |
| Zn 34 | 5.98 | −74.421 | −70.903 | −3.518 |  |
| Zn 35 | 6.20 | −75.168 | −71.337 | −3.831 |  |
| Zn 36 | 6.72 | −74.992 | −71.050 | −3.942 |  |
| Se 51 | 6.78 | −62.266 | −59.955 | −2.311 |  |
| Se 52 | 6.86 | −63.082 | −59.726 | −3.356 |  |
| Cl 16 | 7.39 | −155.210 | −151.234 | −3.977 |  |

The 18 inner atoms' mean shift is −3.802 eV, with a scatter of 0.118 about a slope that, if it went on, would drop 1.06 eV from the middle to a side.

No band edges are taken from this face, since its two sides differ, and its middle holds a field of about 0.1 V/Å, in a slab 15 Å thick. Its own highest filled level lies 4.55 and 5.80 eV under the vacuum below and above.

## Other orderings of this polymorph

### F3-2

It stands for 38% of the weight at 300 K. For its crystal VASP printed:

```
 average (electrostatic) potential at core
       1-142.1360       2-142.1053       3-151.4174       4-151.2966       5-151.3760
       6-151.4326       7-151.2682       8-151.3444       9 -71.4585      10 -71.0936
      11 -70.9465      12 -71.3850      13 -71.4006      14 -71.4535      15 -71.1183
      16 -70.9509      17 -71.3192      18 -71.3371      19 -59.2897      20 -59.4355
      21 -59.7827      22 -59.9903      23 -59.2998      24 -59.8122      25 -59.4493
      26 -60.0020      27 -90.2204      28 -90.2185

 k-point    11 :       0.0000    0.0000    0.5000
  band No.  band energies     occupation 
    124       1.9041      2.00000
    125       1.9629      2.00000
    126       2.1301      2.00000
    127       4.0537      0.00000
    128       4.7378      0.00000
    129       4.8181      0.00000
```

With the k-points of its band structure as well, its valence top is 2.130 eV, and its gap is 1.923 eV.

#### The (001) face of F3-2

The slab has 28 atoms in 1 repeat of the crystal, and as cut is 11.3 Å thick. No thicker one was run in DFT.

This is VASP's electrostatic energy of an electron, averaged over planes, on the slab's own zero. Each pair is a height above the slab's middle in Å and the energy in eV.

```
−12.28 4.250; −11.78 4.250; −11.28 4.250; −10.78 4.250; −10.28 4.250; −9.78 4.250; −9.28 4.249; −8.78 4.248; −8.28 4.240; −7.78 4.206; −7.28 4.049; −6.78 3.324; −6.28 −0.029; −5.78 −6.639; −5.28 −8.982; −4.78 −8.319; −4.28 −8.503; −3.78 −6.587; −3.28 −1.894; −2.78 −1.293; −2.28 −2.209; −1.78 −2.471; −1.28 −3.939; −0.78 −8.114; −0.28 −1.844; 0.22 1.463; 0.72 −2.359; 1.22 −8.088; 1.72 −8.381; 2.22 −8.717; 2.72 −6.424; 3.22 −0.024; 3.72 1.072; 4.22 −4.958; 4.72 −7.850; 5.22 −3.578; 5.72 −4.132; 6.22 1.547; 6.72 4.183; 7.22 4.661; 7.72 4.745; 8.22 4.761; 8.72 4.764; 9.22 4.764; 9.72 4.765; 10.22 4.765; 10.72 4.765; 11.22 4.765; 11.72 4.765; 12.22 4.765
```

The vacuum level, read 1.5 Å from the cell's edge, is 4.250 eV below the slab and 4.765 above it. It changes by 0.000 eV over the next 0.7 Å inward.

VASP printed the potential at each atom's core, and the levels at the k-points of the slab's highest filled one and its lowest empty one:

```
 average (electrostatic) potential at core
       1-145.8488       2-145.8444       3-155.1312       4-155.1028       5-154.9664
       6-154.9964       7-154.9520       8-154.9328       9 -74.8944      10 -74.8946
      11 -74.9622      12 -74.9860      13 -75.0715      14 -75.1376      15 -75.1110
      16 -75.0474      17 -75.0728      18 -75.0623      19 -63.3930      20 -63.3823
      21 -63.9413      22 -63.9375      23 -63.2268      24 -63.2234      25 -63.5280
      26 -63.5217      27 -94.2193      28 -94.2219

 k-point     1 :       0.0000    0.0000    0.0000
  band No.  band energies     occupation 
    124      -2.1492      2.00000
    125      -1.9624      2.00000
    126      -1.8583      2.00000
    127       0.1343      0.00000
    128       0.8119      0.00000
    129       0.9858      0.00000
```

The potential at each atom's core, in eV, is compared with that at the same site of the crystal. The atoms marked as inner give the shift between the two zeros, and the others show how far the face's influence reaches.

| Atom | Height (Å) | In the slab | In the crystal | Shift | Inner |
| --- | --- | --- | --- | --- | --- |
| Se 19 | −5.62 | −63.393 | −59.449 | −3.944 |  |
| Se 20 | −5.58 | −63.382 | −59.435 | −3.947 |  |
| Se 21 | −5.35 | −63.941 | −60.002 | −3.939 |  |
| Se 22 | −5.34 | −63.938 | −59.990 | −3.947 |  |
| Zn 9 | −4.48 | −74.894 | −70.951 | −3.944 |  |
| Zn 10 | −4.46 | −74.895 | −70.947 | −3.948 |  |
| Sb 27 | −3.96 | −94.219 | −90.219 | −4.001 |  |
| Sb 28 | −3.92 | −94.222 | −90.220 | −4.002 |  |
| Se 23 | −2.21 | −63.227 | −59.300 | −3.927 | yes |
| Se 24 | −2.20 | −63.223 | −59.290 | −3.934 | yes |
| Zn 11 | −1.03 | −74.962 | −71.094 | −3.869 | yes |
| Zn 12 | −0.93 | −74.986 | −71.118 | −3.868 | yes |
| Cl 3 | −0.77 | −155.131 | −151.297 | −3.835 | yes |
| Cl 4 | −0.76 | −155.103 | −151.268 | −3.835 | yes |
| Se 25 | 1.27 | −63.528 | −59.783 | −3.745 | yes |
| S 1 | 1.30 | −145.849 | −142.105 | −3.744 | yes |
| Zn 13 | 1.36 | −75.072 | −71.319 | −3.752 | yes |
| Zn 14 | 1.37 | −75.138 | −71.385 | −3.753 | yes |
| Zn 15 | 2.40 | −75.111 | −71.401 | −3.710 | yes |
| Zn 16 | 2.41 | −75.047 | −71.337 | −3.710 | yes |
| S 2 | 2.43 | −145.844 | −142.136 | −3.708 | yes |
| Se 26 | 2.46 | −63.522 | −59.812 | −3.710 | yes |
| Cl 5 | 4.56 | −154.966 | −151.344 | −3.622 |  |
| Zn 17 | 4.57 | −75.073 | −71.459 | −3.614 |  |
| Cl 6 | 4.58 | −154.996 | −151.376 | −3.620 |  |
| Zn 18 | 4.66 | −75.062 | −71.454 | −3.609 |  |
| Cl 8 | 5.69 | −154.933 | −151.417 | −3.515 |  |
| Cl 7 | 5.69 | −154.952 | −151.433 | −3.519 |  |

The 14 inner atoms' mean shift is −3.793 eV, with a scatter of 0.010 about a slope that, if it went on, would drop 0.26 eV from the middle to a side.

So the crystal's valence top lies at 2.130 + (−3.793) = −1.663 eV on the slab's zero. The ionisation energy is 4.508 − (−1.663) = 6.171 eV, as the mean of 5.91 below and 6.43 above. The electron affinity is that less the gap, 6.171 − 1.923 = 4.248 eV.

At each point of the relaxation the driver returned the mean vacuum level and the held cores' mean potential, in eV.

| Point | Vacuum | Cores | Difference |
| --- | --- | --- | --- |
| 1 | 4.507 | −93.261 | 97.768 |
| 2 | 4.508 | −93.267 | 97.775 |

For both energies the error in eV is 0.010 for the inner cores' scatter, 0.263 for the field inside and 0.007 for the last step of the relaxation, which combine as √(0.010² + 0.263² + 0.007²) = 0.263. The slab's highest filled level lies 0.20 eV below the crystal's valence top. Within the atoms' spheres it is 79% Se p, 9% Zn d and 5% Zn p, with 88% on the 50% of the atoms that lie within 2.5 Å of the outermost. The slab's lowest empty level lies 0.13 eV below the crystal's conduction bottom. Within the atoms' spheres it is 46% Sb p, 15% Se s and 14% Se p, with 78% on the 50% of the atoms that lie within 2.5 Å of the outermost.

These are the states per eV and atom near the edges, by slices of height in Å. Energies are in eV from the crystal's valence top.

| Energy | −5.7 to −3.4 | −3.4 to −1.1 | −1.1 to 1.1 | 1.1 to 3.4 | 3.4 to 5.7 |
| --- | --- | --- | --- | --- | --- |
| −2.40 | 0.396 | 0.399 | 0.467 | 0.370 | 0.820 |
| −2.20 | 0.381 | 0.386 | 0.395 | 0.473 | 1.014 |
| −2.00 | 0.300 | 0.396 | 0.389 | 0.529 | 0.599 |
| −1.80 | 0.475 | 0.578 | 0.493 | 0.649 | 0.351 |
| −1.60 | 0.491 | 0.563 | 0.396 | 0.483 | 0.224 |
| −1.40 | 0.482 | 0.512 | 0.367 | 0.507 | 0.235 |
| −1.20 | 0.484 | 0.600 | 0.265 | 0.327 | 0.101 |
| −1.00 | 0.555 | 0.601 | 0.251 | 0.310 | 0.050 |
| −0.80 | 0.445 | 0.477 | 0.120 | 0.111 | 0.017 |
| −0.60 | 0.369 | 0.217 | 0.059 | 0.053 | 0.006 |
| −0.40 | 0.514 | 0.561 | 0.108 | 0.030 | 0.004 |
| −0.20 | 0.169 | 0.129 | 0.025 | 0.007 | 0.001 |
| 0.00 | 0.010 | 0.003 | 0.001 | 0.000 | 0.000 |
| 0.20 | 0.000 | 0.000 | 0.000 | 0.000 | 0.000 |
| 0.40 | 0.000 | 0.000 | 0.000 | 0.000 | 0.000 |
| 0.60 | 0.000 | 0.000 | 0.000 | 0.000 | 0.000 |
| 0.80 | 0.000 | 0.000 | 0.000 | 0.000 | 0.000 |
| 1.00 | 0.000 | 0.000 | 0.000 | 0.000 | 0.000 |
| 1.20 | 0.000 | 0.000 | 0.000 | 0.000 | 0.000 |
| 1.40 | 0.000 | 0.000 | 0.000 | 0.000 | 0.000 |
| 1.60 | 0.008 | 0.006 | 0.001 | 0.000 | 0.000 |
| 1.80 | 0.101 | 0.075 | 0.017 | 0.004 | 0.001 |
| 2.00 | 0.052 | 0.038 | 0.008 | 0.001 | 0.000 |
| 2.20 | 0.051 | 0.032 | 0.005 | 0.001 | 0.000 |
| 2.40 | 0.344 | 0.203 | 0.033 | 0.010 | 0.002 |
| 2.60 | 0.469 | 0.268 | 0.058 | 0.030 | 0.015 |
| 2.80 | 0.570 | 0.312 | 0.058 | 0.019 | 0.007 |
| 3.00 | 0.394 | 0.194 | 0.053 | 0.025 | 0.009 |
| 3.20 | 0.361 | 0.169 | 0.041 | 0.027 | 0.016 |
| 3.40 | 0.432 | 0.198 | 0.065 | 0.070 | 0.059 |
| 3.60 | 0.362 | 0.176 | 0.139 | 0.245 | 0.203 |
| 3.80 | 0.247 | 0.134 | 0.136 | 0.214 | 0.082 |
| 4.00 | 0.172 | 0.157 | 0.177 | 0.288 | 0.140 |
| 4.20 | 0.257 | 0.244 | 0.241 | 0.359 | 0.310 |
| 4.40 | 0.181 | 0.174 | 0.195 | 0.257 | 0.150 |

## Limits

The faces are clean and in vacuum. Water, adsorbates or another termination add dipoles, which would move these levels. Spin–orbit coupling is left out, and would move an edge that lies on a heavy element. (001) gives no band edges, since its two sides differ, and its middle holds a field of about 0.05 V/Å, in a slab 25 Å thick. (101) gives no band edges, since its two sides differ, and its middle holds a field of about 0.2 V/Å, in a slab 17 Å thick. (011) gives no band edges, since its two sides differ, and its middle holds a field of about 0.1 V/Å, in a slab 15 Å thick.
